# The electronic properties of each polymorph of BeXe5Cl12

The nominal charges in BeXe5Cl12 are Be +2, Xe +2 and Cl -1. A search with a learned interatomic potential found its low states, of which a few were chosen to stand for the rest. The states were relaxed in DFT (VASP 6.6.1, r²SCAN+rVV10, PAW, a cutoff of 600 eV, no spin-orbit coupling and no U), keeping their symmetry. They were picked by the potential's energies, as the lowest states of the close polymorphs and of some unlike ones, with samples of the orderings, so some low states are left out. The relaxations used a coarser k-mesh than the final energies and bands. A structure is given by its space group, its conventional cell in Å and degrees, and one atom of each site, with its Wyckoff position and fractional coordinates. Wave vectors and meshes refer to the primitive cell that was calculated, which isn't always the one printed. An atom's neighbours are those within 1.2 times the distance of its nearest, with each distance scaled by the two atoms' covalent radii, and any within the sum of those radii.

The states, with their space group (at a looser tolerance than in the listed structures), their energy in meV per atom above the lowest in DFT and in the learned potential, their volume in Å³/atom, and their r²SCAN+rVV10 gap in eV:
S2 (an ordered state), P1: 0.0, 0.0, 35.43, 2.91 (6.44 in the hybrid), not fully relaxed
F1-1 (one ordering of polymorph F1), P1: +0.6, 0.0, 35.40, 2.81 (6.35 in the hybrid)
S4 (an ordered state), P1: +0.9, +0.5, 35.36, 2.86 (6.39 in the hybrid)
S7 (an ordered state), P1: +1.1, +0.7, 35.65, 2.89 (6.38 in the hybrid), not fully relaxed
S5 (an ordered state), P1: +1.6, +0.6, 35.78, 2.77 (6.32 in the hybrid)
S6 (an ordered state), P1: +1.8, +0.7, 35.63, 2.84 (6.39 in the hybrid)
S17 (an ordered state), P1: +1.9, +1.1, 35.54, 2.88 (6.41 in the hybrid)
S42 (an ordered state), P1: +2.4, +1.8, 35.62, 2.78 (6.39 in the hybrid)
S14 (an ordered state), P1: +2.5, +1.1, 35.71, 2.79 (6.42 in the hybrid)
S8 (an ordered state), P1: +3.4, +0.8, 35.42, 2.91 (6.40 in the hybrid)
S61 (an ordered state), P1: +4.4, +2.1, 35.95, 2.86 (6.46 in the hybrid)
S199 (an ordered state), P1: +7.8, +3.6, 36.19, 2.55 (6.02 in the hybrid)
S305 (an ordered state), P1: +8.7, +4.6, 36.80, 2.67 (6.17 in the hybrid)
S322 (an ordered state), P1: +9.3, +4.8, 36.43, 2.62 (6.10 in the hybrid)
S459 (an ordered state), P-1: +14.0, +20.4, 34.90, 2.30 (5.77 in the hybrid)
F1-SQS (a special quasirandom structure of polymorph F1), P1: +85.9, +103.5, 35.82, metal
The hybrid's share of exact exchange is 1/ε∞. For F1-1, S8, S42, S459, S14, S199, S305, S61, S322, S4, S5, S6, S7 and S17 it was taken from another low structure's ε∞. Any other ordering takes its framework's.

The polymorphs in DFT, with the static energy of the lowest state calculated for each, in meV per atom above the lowest of all and then against the competing mixture:
S2: 0.0, +29.1
F1: +0.6, +29.8
S4: +0.9, +30.0
S7: +1.1, +30.3
S5: +1.6, +30.7
S6: +1.8, +30.9
S17: +1.9, +31.1
S42: +2.4, +31.5
S14: +2.5, +31.6
S8: +3.4, +32.6
S61: +4.4, +33.5
S199: +7.8, +37.0
S305: +8.7, +37.8
S322: +9.3, +38.5
S459: +14.0, +43.1
Of the potential's leading polymorphs, S15 and S73 have no DFT result.
In static DFT BeXe5Cl12 lies 29.1 meV/atom above Cl2, Xe and BeCl2, which are DFT's lowest mixture of the solids that the potential put in a mixture at any temperature. With the potential's free energies shifted by DFT, the lowest polymorph with DFT and its free energy above the products in meV per atom are S2 at +24.3 at 100 K, S42 at +65.7 at 300 K, S42 at +154.8 at 450 K, S42 at +241.4 at 600 K and S42 at +419.8 at 900 K. On that basis, at 100 K BeXe5Cl12 is unstable, and would split into BeCl2, Cl2 and Xe; at 300, 450 and 600 K it is unstable, and would split into BeCl2, Cl2 gas and Xe gas; at 900 K it is unstable, and would split into BeCl2 gas, Cl2 gas and Xe gas.

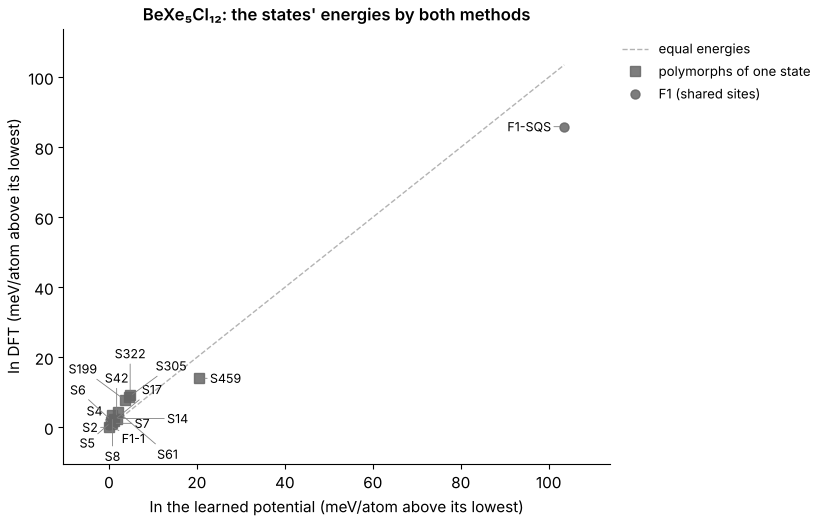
The static energies of the 16 states calculated in r²SCAN+rVV10 against the learned potential's, by polymorph. DFT puts S2 lowest, and the potential's lowest of these, F1-1, 0.6 meV/atom above it. After a common shift the two differ by 5.2 meV/atom, as a root mean square.

## Each polymorph's properties

The polymorphs' properties are for static structures, with no thermal expansion and no shift of the gap by vibrations.

Polymorph S2, which is taken as one ordered structure:
volume: 35.43 Å³/atom
r²SCAN+rVV10 gap: 2.914 eV
r²SCAN+rVV10 direct gap: 2.960 eV
gap in the hybrid: 6.437 eV
mean inverse hole mass: 0.06 per electron mass
mean inverse electron mass: 0.02 per electron mass
framework's ε∞: 2.59

Polymorph F1, from its one ordering with a weight in DFT, F1-1:
volume: 35.40 Å³/atom
r²SCAN+rVV10 gap: 2.805 eV
r²SCAN+rVV10 direct gap: 2.812 eV
gap in the hybrid: 6.353 eV
mean inverse hole mass: 0.00 per electron mass
mean inverse electron mass: 0.02 per electron mass

Polymorph S4, which is taken as one ordered structure:
volume: 35.36 Å³/atom
r²SCAN+rVV10 gap: 2.862 eV
r²SCAN+rVV10 direct gap: 2.868 eV
gap in the hybrid: 6.393 eV
mean inverse hole mass: 0.08 per electron mass
mean inverse electron mass: 0.01 per electron mass

Polymorph S7, which is taken as one ordered structure:
volume: 35.65 Å³/atom
r²SCAN+rVV10 gap: 2.889 eV
r²SCAN+rVV10 direct gap: 2.894 eV
gap in the hybrid: 6.384 eV
mean inverse hole mass: 0.09 per electron mass
mean inverse electron mass: 0.03 per electron mass

Polymorph S5, which is taken as one ordered structure:
volume: 35.78 Å³/atom
r²SCAN+rVV10 gap: 2.771 eV
r²SCAN+rVV10 direct gap: 2.812 eV
gap in the hybrid: 6.317 eV
mean inverse hole mass: 0.19 per electron mass
mean inverse electron mass: 0.05 per electron mass

Polymorph S6, which is taken as one ordered structure:
volume: 35.63 Å³/atom
r²SCAN+rVV10 gap: 2.836 eV
r²SCAN+rVV10 direct gap: 2.845 eV
gap in the hybrid: 6.387 eV
mean inverse hole mass: 0.18 per electron mass
mean inverse electron mass: 0.04 per electron mass

Polymorph S17, which is taken as one ordered structure:
volume: 35.54 Å³/atom
r²SCAN+rVV10 gap: 2.878 eV
r²SCAN+rVV10 direct gap: 2.902 eV
gap in the hybrid: 6.407 eV
mean inverse hole mass: -0.04 per electron mass (negative, so the band's curvature isn't resolved)
mean inverse electron mass: 0.02 per electron mass

Polymorph S42, which is taken as one ordered structure:
volume: 35.62 Å³/atom
r²SCAN+rVV10 gap: 2.780 eV
r²SCAN+rVV10 direct gap: 2.829 eV
gap in the hybrid: 6.394 eV
mean inverse hole mass: 0.12 per electron mass
mean inverse electron mass: 0.02 per electron mass

Polymorph S14, which is taken as one ordered structure:
volume: 35.71 Å³/atom
r²SCAN+rVV10 gap: 2.794 eV
r²SCAN+rVV10 direct gap: 2.833 eV
gap in the hybrid: 6.424 eV
mean inverse hole mass: 0.18 per electron mass
mean inverse electron mass: 0.01 per electron mass

Polymorph S8, which is taken as one ordered structure:
volume: 35.42 Å³/atom
r²SCAN+rVV10 gap: 2.915 eV
r²SCAN+rVV10 direct gap: 2.915 eV
gap in the hybrid: 6.404 eV
mean inverse hole mass: 0.08 per electron mass
mean inverse electron mass: 0.13 per electron mass

Polymorph S61, which is taken as one ordered structure:
volume: 35.95 Å³/atom
r²SCAN+rVV10 gap: 2.858 eV
r²SCAN+rVV10 direct gap: 2.883 eV
gap in the hybrid: 6.463 eV
mean inverse hole mass: 0.05 per electron mass
mean inverse electron mass: 0.00 per electron mass

Polymorph S199, which is taken as one ordered structure:
volume: 36.19 Å³/atom
r²SCAN+rVV10 gap: 2.546 eV
r²SCAN+rVV10 direct gap: 2.547 eV
gap in the hybrid: 6.019 eV
mean inverse hole mass: 0.18 per electron mass
mean inverse electron mass: 0.47 per electron mass

Polymorph S305, which is taken as one ordered structure:
volume: 36.80 Å³/atom
r²SCAN+rVV10 gap: 2.671 eV
r²SCAN+rVV10 direct gap: 2.675 eV
gap in the hybrid: 6.168 eV
mean inverse hole mass: 0.04 per electron mass
mean inverse electron mass: 0.44 per electron mass

Polymorph S322, which is taken as one ordered structure:
volume: 36.43 Å³/atom
r²SCAN+rVV10 gap: 2.615 eV
r²SCAN+rVV10 direct gap: 2.615 eV
gap in the hybrid: 6.100 eV
mean inverse hole mass: 0.10 per electron mass
mean inverse electron mass: 0.36 per electron mass

Polymorph S459, which is taken as one ordered structure:
volume: 34.90 Å³/atom
r²SCAN+rVV10 gap: 2.303 eV
r²SCAN+rVV10 direct gap: 2.308 eV
gap in the hybrid: 5.770 eV
mean inverse hole mass: 0.02 per electron mass
mean inverse electron mass: 0.17 per electron mass

The mean density of states of polymorph F1 at 300 K, per eV and atom, every 0.2 eV from -8 eV, with each ordering's valence top or Fermi level at 0:
0.00 0.00 0.00 0.00 0.00 0.00 0.00 0.00 0.00 0.00 0.00 0.04 0.34 0.98 1.08 0.50 0.32 0.11 0.03 0.14 0.20 0.43 1.18 1.55 1.40 0.99 0.49 0.21 0.45 0.42 0.93 1.62 2.13 2.03 1.34 0.84 0.84 1.38 1.62 1.46 0.50 0.02 0.00 0.00 0.00 0.00 0.00 0.00 0.00 0.00 0.00 0.00 0.00 0.03 0.43 1.01 0.97 0.31 0.03 0.00 0.00 0.00 0.00 0.00 0.00 0.00 0.00 0.00 0.00 0.00 0.00 0.00 0.00 0.02 0.07 0.17 0.34 0.38 0.32 0.59 0.78 0.89 0.89 1.00 0.90 1.02

The mean density of states of polymorph F1 at 900 K, per eV and atom, every 0.2 eV from -8 eV, with each ordering's valence top or Fermi level at 0:
0.00 0.00 0.00 0.00 0.00 0.00 0.00 0.00 0.00 0.00 0.00 0.04 0.34 0.98 1.08 0.50 0.32 0.11 0.03 0.14 0.20 0.43 1.18 1.55 1.40 0.99 0.49 0.21 0.45 0.42 0.93 1.62 2.13 2.03 1.34 0.84 0.84 1.38 1.62 1.46 0.50 0.02 0.00 0.00 0.00 0.00 0.00 0.00 0.00 0.00 0.00 0.00 0.00 0.03 0.43 1.01 0.97 0.31 0.03 0.00 0.00 0.00 0.00 0.00 0.00 0.00 0.00 0.00 0.00 0.00 0.00 0.00 0.00 0.02 0.07 0.17 0.34 0.38 0.32 0.59 0.78 0.89 0.89 1.00 0.90 1.02

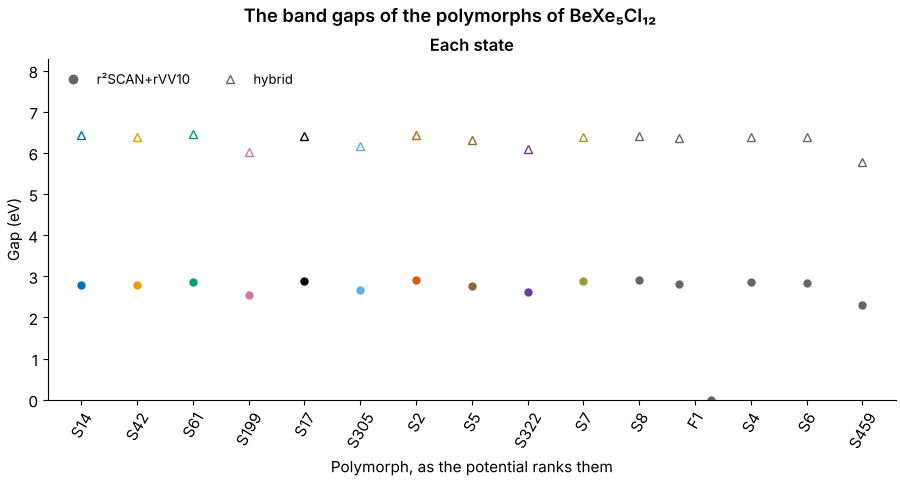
The gaps of each polymorph's states that have DFT, with the hybrid's as triangles (a metal counts as 0); in r²SCAN+rVV10 S14 has 2.79 eV.

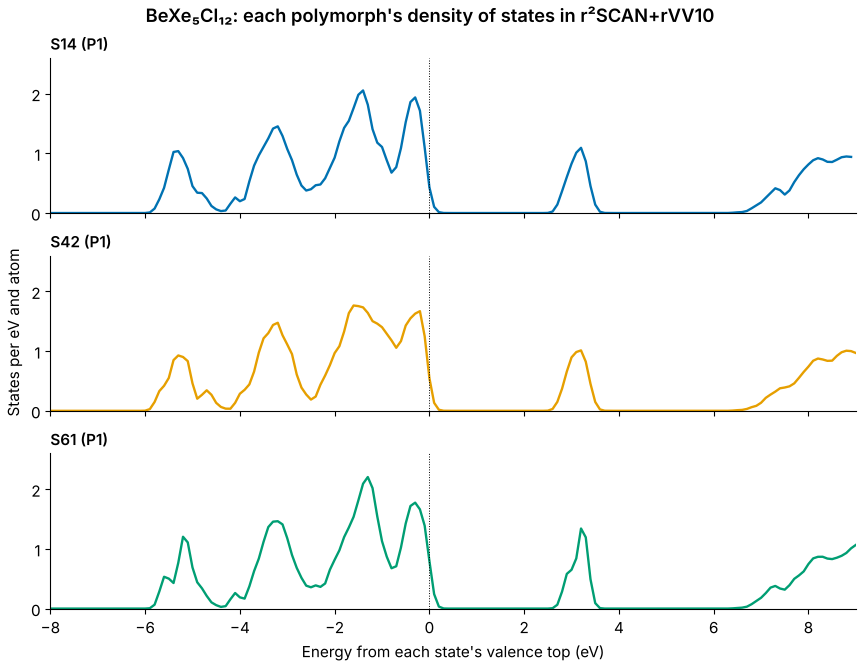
The density of states of S14, S42 and S61, the lowest 3 polymorphs in the potential at 300 K that have DFT. Each state's valence top is put at 0, and each is smeared by 0.1 eV.
